# Band edges against the vacuum: Cs2KZn6H12Au3N6O30, polymorph F1

The nominal charges in Cs2KZn6H12Au3N6O30 are Cs +1, K +1, Zn +2, H +1, Au +1, N +5 and O -2.

## Set-up

The slabs are cut from F1-1, the ordering of polymorph F1 that stands for the most weight at 300 K, 94%. The slabs are those of the surface energies, with the same indices.

A crystal's levels have no zero of their own, so a slab ties them to the vacuum. A thin slab's own levels are moved by its faces and by confinement, so the crystal's edges are carried into it instead, by the potential at the cores of the atoms in its middle. The ionisation energy runs from the valence top to the vacuum, and the electron affinity from the conduction bottom. Both depend on the face, through its dipole.

## The crystal

In r²SCAN+rVV10 on a 3×3×2 mesh, VASP printed the potential at each atom's core, and the levels at the k-points of the two edges:

```
 average (electrostatic) potential at core
       1 -37.1428       2 -37.4837       3 -37.0512       4 -36.9751       5 -37.0820
       6 -37.6198       7 -37.2491       8 -37.1259       9 -37.3979      10 -37.0439
      11 -37.1801      12 -36.5576      13-130.8784      14-130.9412      15-131.5701
      16-131.1106      17-130.6427      18-130.8801      19-123.1224      20-122.9388
      21-122.4175      22-122.5831      23-122.3289      24-123.4442      25-123.2459
      26-123.8201      27-123.0482      28-122.8252      29-123.1084      30-123.1145
      31-122.7788      32-123.0161      33-123.0151      34-123.0963      35-123.8456
      36-123.3519      37-124.0083      38-123.3559      39-122.8183      40-123.2836
      41-123.0361      42-123.1652      43-122.2777      44-122.3171      45-122.6846
      46-123.2575      47-121.7454      48-122.0280      49 -83.0626      50 -70.4478
      51 -70.6678      52 -70.6269      53 -70.7501      54 -70.7201      55 -70.8745
      56 -75.3075      57 -75.0810      58 -96.9905      59 -96.4376      60 -96.4069

 k-point     6 :       0.0000    0.0000    0.5000
  band No.  band energies     occupation 
    187       0.7674      2.00000
    188       1.0033      2.00000
    189       1.4991      2.00000
    190       3.9907      0.00000
    191       4.0898      0.00000
    192       4.4751      0.00000

 k-point     5 :      -0.3333    0.3333    0.0000
  band No.  band energies     occupation 
    187       0.7728      2.00000
    188       1.0233      2.00000
    189       1.4047      2.00000
    190       3.9576      0.00000
    191       4.2919      0.00000
    192       4.5574      0.00000
```

The highest filled level is 1.499 eV and the lowest empty one 3.958, on the crystal's own zero. The band structure of this state, which has more k-points and is given with its DFT results, found its top 0.000 eV above the mesh's, so at 1.499 eV, and a gap of 2.459.

## The (001) face

The slab has 60 atoms in 1 repeat of the crystal, and as cut is 11.1 Å thick. No thicker one was run in DFT.

This is VASP's electrostatic energy of an electron, averaged over planes, on the slab's own zero. Each pair is a height above the slab's middle in Å and the energy in eV.

```
−13.25 3.579; −12.75 3.579; −12.25 3.580; −11.75 3.580; −11.25 3.581; −10.75 3.581; −10.25 3.582; −9.75 3.582; −9.25 3.582; −8.75 3.582; −8.25 3.581; −7.75 3.577; −7.25 3.563; −6.75 3.478; −6.25 2.909; −5.75 0.651; −5.25 −1.305; −4.75 −1.989; −4.25 −0.701; −3.75 −2.469; −3.25 −6.375; −2.75 −1.932; −2.25 −4.067; −1.75 −4.337; −1.25 −3.868; −0.75 −3.992; −0.25 −7.349; 0.25 −7.727; 0.75 −7.046; 1.25 −3.830; 1.75 −2.310; 2.25 −1.092; 2.75 0.185; 3.25 −5.262; 3.75 −8.528; 4.25 −4.939; 4.75 −1.009; 5.25 −1.440; 5.75 −0.083; 6.25 1.174; 6.75 1.638; 7.25 1.710; 7.75 1.716; 8.25 1.712; 8.75 1.707; 9.25 1.703; 9.75 1.700; 10.25 1.696; 10.75 1.694; 11.25 1.692; 11.75 1.691; 12.25 1.690; 12.75 1.689; 13.25 1.689
```

The vacuum level, read 1.5 Å from the cell's edge, is 3.580 eV below the slab and 1.690 above it. It changes by 0.001 eV over the next 0.7 Å inward.

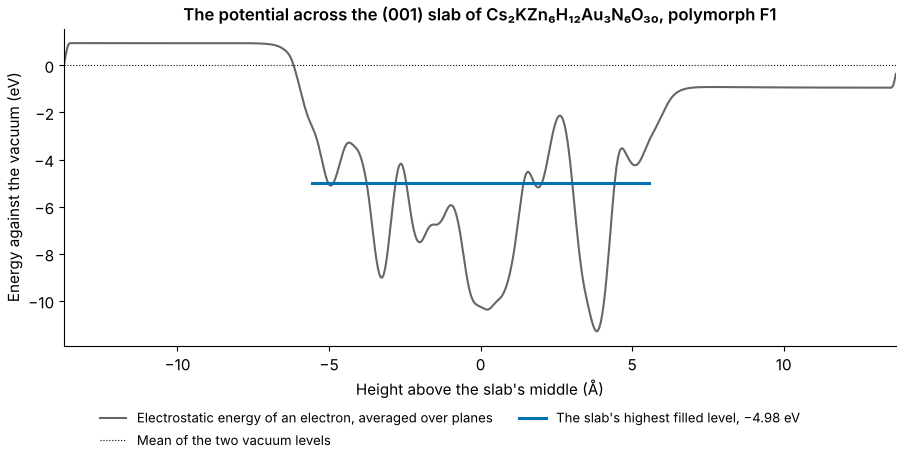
The potential across the (001) slab in r²SCAN+rVV10, with the slab's own highest filled level. The step at the cell's edge is the dipole correction.

VASP printed the potential at each atom's core, and the levels at the k-points of the slab's highest filled one and its lowest empty one:

```
 average (electrostatic) potential at core
       1 -40.1241       2 -40.4597       3 -40.6621       4 -40.7915       5 -40.6794
       6 -40.7739       7 -41.2937       8 -41.1127       9 -40.5405      10 -41.0099
      11 -41.1357      12 -41.4117      13-133.9720      14-134.7921      15-134.5696
      16-134.9902      17-135.0858      18-134.8989      19-126.0779      20-126.2133
      21-127.0680      22-126.0891      23-126.7454      24-127.0942      25-126.8226
      26-126.5238      27-126.6643      28-127.2352      29-126.0632      30-126.3753
      31-125.9229      32-126.2627      33-127.1977      34-126.1307      35-125.9323
      36-127.1084      37-126.5020      38-125.7008      39-126.4777      40-127.2628
      41-127.2051      42-127.4689      43-127.1625      44-127.0061      45-127.0742
      46-127.0796      47-127.1196      48-127.1716      49 -87.7263      50 -74.3822
      51 -74.2819      52 -74.4117      53 -74.6148      54 -74.4859      55 -74.5403
      56 -79.2900      57 -80.1942      58-100.2305      59-100.8478      60-100.3497

 k-point     1 :       0.0000    0.0000    0.0000
  band No.  band energies     occupation 
    187      -2.8932      2.00000
    188      -2.7301      2.00000
    189      -2.3427      2.00000
    190       0.2836      0.00000
    191       0.4796      0.00000
    192       0.5787      0.00000
```

The potential at each atom's core, in eV, is compared with that at the same site of the crystal. The atoms marked as inner give the shift between the two zeros, and the others show how far the face's influence reaches.

| Atom | Height (Å) | In the slab | In the crystal | Shift | Inner |
| --- | --- | --- | --- | --- | --- |
| O 19 | −5.74 | −126.078 | −123.015 | −3.063 |  |
| Cs 56 | −5.01 | −79.290 | −75.081 | −4.209 |  |
| O 20 | −5.00 | −126.213 | −123.108 | −3.105 |  |
| N 13 | −4.89 | −133.972 | −130.878 | −3.094 |  |
| O 21 | −4.24 | −127.068 | −123.820 | −3.248 |  |
| O 22 | −3.89 | −126.089 | −123.036 | −3.053 |  |
| H 1 | −3.83 | −40.124 | −37.143 | −2.981 |  |
| O 24 | −3.53 | −127.094 | −123.846 | −3.249 |  |
| O 23 | −3.45 | −126.745 | −123.284 | −3.462 |  |
| N 14 | −3.36 | −134.792 | −131.570 | −3.222 |  |
| N 15 | −3.23 | −134.570 | −131.111 | −3.459 |  |
| O 26 | −3.14 | −126.524 | −123.257 | −3.266 |  |
| O 25 | −3.14 | −126.823 | −123.352 | −3.471 |  |
| O 27 | −3.08 | −126.664 | −123.246 | −3.418 |  |
| H 2 | −2.72 | −40.460 | −37.126 | −3.334 |  |
| H 4 | −2.51 | −40.791 | −37.484 | −3.308 |  |
| H 3 | −2.46 | −40.662 | −37.082 | −3.580 |  |
| H 5 | −2.25 | −40.679 | −37.044 | −3.636 |  |
| H 6 | −2.16 | −40.774 | −37.398 | −3.376 |  |
| O 29 | −2.15 | −126.063 | −122.418 | −3.646 |  |
| O 28 | −2.13 | −127.235 | −124.008 | −3.227 |  |
| Zn 50 | −1.95 | −74.382 | −70.874 | −3.508 | yes |
| O 30 | −1.93 | −126.375 | −122.939 | −3.436 | yes |
| Zn 51 | −1.53 | −74.282 | −70.720 | −3.562 | yes |
| H 7 | −1.49 | −41.294 | −37.620 | −3.674 | yes |
| O 31 | −1.47 | −125.923 | −122.278 | −3.645 | yes |
| O 32 | −1.23 | −126.263 | −122.685 | −3.578 | yes |
| Zn 52 | −0.81 | −74.412 | −70.668 | −3.744 | yes |
| O 33 | −0.51 | −127.198 | −123.444 | −3.754 | yes |
| Au 58 | −0.36 | −100.231 | −96.438 | −3.793 | yes |
| O 34 | −0.23 | −126.131 | −122.317 | −3.814 | yes |
| Zn 53 | 0.09 | −74.615 | −70.750 | −3.865 | yes |
| Au 59 | 0.20 | −100.848 | −96.990 | −3.857 | yes |
| Zn 54 | 0.27 | −74.486 | −70.627 | −3.859 | yes |
| O 35 | 0.39 | −125.932 | −122.028 | −3.904 | yes |
| H 8 | 0.43 | −41.113 | −37.180 | −3.933 | yes |
| Au 60 | 0.72 | −100.350 | −96.407 | −3.943 | yes |
| O 36 | 0.93 | −127.108 | −123.122 | −3.986 | yes |
| O 37 | 1.00 | −126.502 | −122.583 | −3.919 | yes |
| O 38 | 1.08 | −125.701 | −121.745 | −3.955 | yes |
| H 9 | 1.26 | −40.541 | −36.558 | −3.983 | yes |
| Zn 55 | 1.80 | −74.540 | −70.448 | −4.093 | yes |
| H 10 | 1.86 | −41.010 | −36.975 | −4.035 | yes |
| O 39 | 1.86 | −126.478 | −122.329 | −4.149 | yes |
| H 11 | 1.89 | −41.136 | −37.051 | −4.084 | yes |
| O 40 | 2.03 | −127.263 | −123.165 | −4.098 | yes |
| H 12 | 2.32 | −41.412 | −37.249 | −4.163 |  |
| N 16 | 3.16 | −134.990 | −130.880 | −4.110 |  |
| O 43 | 3.35 | −127.162 | −123.048 | −4.114 |  |
| O 42 | 3.44 | −127.469 | −123.356 | −4.113 |  |
| K 49 | 3.50 | −87.726 | −83.063 | −4.664 |  |
| O 44 | 3.54 | −127.006 | −122.779 | −4.227 |  |
| O 41 | 3.84 | −127.205 | −123.115 | −4.091 |  |
| N 18 | 3.88 | −134.899 | −130.643 | −4.256 |  |
| O 46 | 4.00 | −127.080 | −122.825 | −4.254 |  |
| O 47 | 4.07 | −127.120 | −123.016 | −4.104 |  |
| O 45 | 4.08 | −127.074 | −122.818 | −4.256 |  |
| N 17 | 4.11 | −135.086 | −130.941 | −4.145 |  |
| O 48 | 5.03 | −127.172 | −123.096 | −4.075 |  |
| Cs 57 | 5.34 | −80.194 | −75.308 | −4.887 |  |

The 25 inner atoms' mean shift is −3.847 eV, with a scatter of 0.041 about a slope that, if it went on, would drop 0.82 eV from the middle to a side.

No band edges are taken from this face, since its two sides differ, and its middle holds a field of about 0.1 V/Å, in a slab 11 Å thick. Its own highest filled level lies 5.92 and 4.03 eV under the vacuum below and above.

## Limits

The faces are clean and in vacuum. Water, adsorbates or another termination add dipoles, which would move these levels. Spin–orbit coupling is left out, and would move an edge that lies on a heavy element. (001) gives no band edges, since its two sides differ, and its middle holds a field of about 0.1 V/Å, in a slab 11 Å thick.
